# Vibrations at the zone centre, in DFT: RbXeF3, polymorph S2

The nominal charges in RbXeF3 are Rb +1, Xe +2 and F -1.

## The relaxed cell

Frequencies are curvatures of the energy at its minimum, and a low one moves a lot with a small error in the structure. So the cell and the atoms were relaxed again with the settings that give the forces: r²SCAN+rVV10 in our DFT code, with projector-augmented waves up to 500 eV and a mesh of 8×4×2 k-points through Γ. All the runs here are without spin polarisation or spin–orbit coupling. Our DFT code's steps follow, between which the energy can also shift slightly as the basis follows the cell. The aim was forces under 0.004 eV/Å and stresses under 0.01 GPa.

| Step | Energy above the lowest (meV/atom) | Largest force component (eV/Å) | Pressure (GPa) |
| --- | --- | --- | --- |
| 1 | 0.114 | 0.0738 | -0.226 |
| 2 | 0.002 | 0.0176 | 0.051 |
| 3 | 0.001 | 0.0107 | 0.016 |
| 4 | 0.000 | 0.0019 | 0.002 |
| 5 | 0.030 | 0.0019 | 0.003 |
| 6 | 0.031 | 0.0016 | -0.001 |
| 7 | 0.029 | 0.0016 | -0.001 |

The volume went from 20.598 to 20.530 Å³ per atom. The total energy at rest is -2223.0107 eV per atom, which compares only with runs of the same build and settings. The space group is Pmmn and the point group mmm. The gap on this mesh is 1.85 eV. The primitive cell that it returned, averaged over that symmetry, has these vectors, as rows in Å. They fix the Cartesian axes x, y and z of every tensor below:

```
 3.9003   0.0000   0.0000
 0.0000   6.8746   0.0000
 0.0000   0.0000  15.3133
```

These are also the axes a, b and c to which the modes' labels refer.

| Atom | Fractional coordinates in the primitive cell |
| --- | --- |
| F1 | 0.00000 0.70738 0.42937 |
| F2 | 0.50000 0.79360 0.28755 |
| F3 | 0.00000 0.74870 0.89545 |
| F4 | 0.00000 0.70640 0.71245 |
| F5 | 0.00000 0.29360 0.71245 |
| F6 | 0.00000 0.25130 0.89545 |
| F7 | 0.00000 0.29262 0.42937 |
| F8 | 0.50000 0.20640 0.28755 |
| F9 | 0.50000 0.79262 0.57063 |
| F10 | 0.50000 0.75130 0.10455 |
| F11 | 0.50000 0.24870 0.10455 |
| F12 | 0.50000 0.20738 0.57063 |
| Rb1 | 0.50000 0.50000 0.83144 |
| Rb2 | 0.50000 0.00000 0.95764 |
| Rb3 | 0.00000 0.50000 0.04236 |
| Rb4 | 0.00000 0.00000 0.16856 |
| Xe1 | 0.00000 0.00000 0.43046 |
| Xe2 | 0.50000 0.50000 0.27951 |
| Xe3 | 0.00000 0.00000 0.72049 |
| Xe4 | 0.50000 0.50000 0.56954 |

## Displaced cells and force constants

Each atom that symmetry doesn't relate to an earlier one was moved by 0.015 Å, in as many directions as its site's symmetry needs, and in both senses unless symmetry turns one into the other. That takes 20 cells, where there would be 120 without symmetry. Our DFT code returned these energies in eV (at zero smearing) and forces along x, y and z in eV/Å, with the shifts in Å:

```
at rest; energy -44460.214698
F1 0.00000 -0.00017 -0.00062
F2 0.00000 0.00058 -0.00084
F3 0.00000 0.00079 -0.00066
F4 0.00000 -0.00058 0.00084
F5 0.00000 0.00058 0.00084
F6 0.00000 -0.00079 -0.00066
F7 0.00000 0.00017 -0.00062
F8 0.00000 -0.00058 -0.00084
F9 0.00000 0.00017 0.00062
F10 0.00000 -0.00079 0.00066
F11 0.00000 0.00079 0.00066
F12 0.00000 -0.00017 0.00062
Rb1 0.00000 0.00000 -0.00088
Rb2 0.00000 0.00000 -0.00027
Rb3 0.00000 0.00000 0.00027
Rb4 0.00000 0.00000 0.00088
Xe1 0.00000 0.00000 0.00158
Xe2 0.00000 0.00000 0.00041
Xe3 0.00000 0.00000 -0.00041
Xe4 0.00000 0.00000 -0.00158

F1 moved by 0.00740 0.01305 0.00000; energy -44460.213319
F1 -0.01220 -0.20632 -0.00064
F2 0.00164 0.00333 0.00013
F3 0.00000 0.00070 -0.00076
F4 0.00006 -0.00134 0.00056
F5 0.00003 0.00064 0.00092
F6 0.00000 -0.00069 -0.00072
F7 -0.00786 0.02941 -0.00029
F8 0.00057 0.00643 -0.00271
F9 0.00153 0.00283 0.00014
F10 -0.00003 -0.00126 0.00094
F11 -0.00001 0.00112 0.00030
F12 0.00073 0.00703 0.00211
Rb1 0.00000 -0.00007 -0.00066
Rb2 0.00000 0.00006 -0.00014
Rb3 -0.00001 -0.00013 0.00018
Rb4 0.00001 0.00072 0.00168
Xe1 0.01464 0.17737 0.00191
Xe2 0.00039 -0.01059 0.00052
Xe3 0.00001 0.00111 -0.00085
Xe4 0.00049 -0.01026 -0.00262

F1 moved by -0.00740 -0.01305 0.00000; energy -44460.213374
F1 0.01328 0.19382 -0.00074
F2 -0.00163 -0.00205 -0.00174
F3 0.00000 0.00088 -0.00055
F4 -0.00006 0.00018 0.00112
F5 -0.00003 0.00050 0.00077
F6 0.00000 -0.00089 -0.00059
F7 0.00757 -0.02836 -0.00096
F8 -0.00057 -0.00752 0.00099
F9 -0.00152 -0.00238 0.00105
F10 0.00003 -0.00032 0.00038
F11 0.00001 0.00046 0.00101
F12 -0.00074 -0.00730 -0.00083
Rb1 0.00000 0.00007 -0.00110
Rb2 0.00000 -0.00006 -0.00040
Rb3 0.00001 0.00013 0.00036
Rb4 -0.00001 -0.00070 0.00007
Xe1 -0.01537 -0.16565 0.00136
Xe2 -0.00043 0.01027 0.00025
Xe3 -0.00001 -0.00107 0.00001
Xe4 -0.00054 0.00990 -0.00043

F1 moved by 0.00000 0.00000 0.01500; energy -44460.214449
F1 0.00000 0.00055 -0.03259
F2 0.00000 0.00142 0.00266
F3 0.00000 0.00069 0.00146
F4 0.00000 0.00020 0.00209
F5 0.00000 0.00015 0.00189
F6 0.00000 -0.00070 0.00143
F7 0.00000 -0.00021 -0.01841
F8 0.00000 0.00067 0.00014
F9 0.00000 -0.00038 0.00387
F10 0.00000 -0.00094 0.00292
F11 0.00000 0.00086 0.00259
F12 0.00000 -0.00190 0.00177
Rb1 0.00000 0.00003 -0.00263
Rb2 0.00000 0.00002 -0.00229
Rb3 0.00000 -0.00006 -0.00182
Rb4 0.00000 0.00034 -0.00084
Xe1 0.00000 0.00105 0.03847
Xe2 0.00000 -0.00385 0.00101
Xe3 0.00000 -0.00057 -0.00311
Xe4 0.00000 0.00263 0.00138

F1 moved by 0.00000 0.00000 -0.01500; energy -44460.214468
F1 0.00000 0.00043 0.03133
F2 0.00000 -0.00031 -0.00451
F3 0.00000 0.00089 -0.00277
F4 0.00000 -0.00134 -0.00041
F5 0.00000 0.00102 -0.00021
F6 0.00000 -0.00088 -0.00274
F7 0.00000 0.00056 0.01716
F8 0.00000 -0.00192 -0.00180
F9 0.00000 0.00066 -0.00246
F10 0.00000 -0.00064 -0.00161
F11 0.00000 0.00072 -0.00128
F12 0.00000 0.00148 -0.00054
Rb1 0.00000 -0.00003 0.00088
Rb2 0.00000 -0.00002 0.00176
Rb3 0.00000 0.00007 0.00235
Rb4 0.00000 -0.00035 0.00259
Xe1 0.00000 -0.00233 -0.03533
Xe2 0.00000 0.00399 -0.00026
Xe3 0.00000 0.00054 0.00227
Xe4 0.00000 -0.00252 -0.00441

F2 moved by 0.00740 0.01305 0.00000; energy -44460.213490
F1 0.00162 0.00246 0.00011
F2 -0.01152 -0.17743 -0.00452
F3 0.00000 0.00068 0.00018
F4 0.00000 -0.00036 0.00134
F5 0.00000 0.00043 0.00131
F6 0.00000 -0.00068 0.00036
F7 0.00058 0.00711 -0.00172
F8 -0.00737 0.02516 0.00167
F9 0.00006 -0.00059 0.00131
F10 -0.00062 -0.00373 -0.00215
F11 -0.00004 0.00450 0.00402
F12 0.00003 -0.00009 0.00101
Rb1 0.00000 0.00006 -0.00166
Rb2 -0.00001 -0.00043 -0.00057
Rb3 -0.00004 0.00115 -0.00061
Rb4 0.00164 -0.00446 0.00140
Xe1 0.00041 -0.00979 0.00171
Xe2 0.01524 0.15509 0.00037
Xe3 0.00000 -0.00011 -0.00171
Xe4 0.00001 0.00115 -0.00185

F2 moved by -0.00740 -0.01305 0.00000; energy -44460.213427
F1 -0.00165 -0.00291 -0.00140
F2 0.01043 0.19020 0.00354
F3 0.00000 0.00090 -0.00145
F4 0.00000 -0.00079 0.00036
F5 0.00000 0.00072 0.00038
F6 0.00000 -0.00091 -0.00164
F7 -0.00056 -0.00684 0.00053
F8 0.00765 -0.02720 -0.00326
F9 -0.00006 0.00092 -0.00005
F10 0.00061 0.00212 0.00362
F11 0.00006 -0.00292 -0.00281
F12 -0.00003 -0.00023 0.00026
Rb1 0.00000 -0.00006 -0.00012
Rb2 0.00001 0.00045 0.00001
Rb3 0.00004 -0.00119 0.00116
Rb4 -0.00151 0.00468 0.00031
Xe1 -0.00038 0.01014 0.00150
Xe2 -0.01460 -0.16613 -0.00044
Xe3 0.00000 0.00012 0.00083
Xe4 0.00000 -0.00119 -0.00133

F2 moved by 0.00000 0.00000 0.01500; energy -44460.214372
F1 0.00000 0.00094 0.00305
F2 0.00000 -0.00466 -0.04257
F3 0.00000 0.00074 0.00154
F4 0.00000 -0.00001 0.00198
F5 0.00000 0.00004 0.00196
F6 0.00000 -0.00075 0.00147
F7 0.00000 0.00234 0.00034
F8 0.00000 -0.00346 -0.01671
F9 0.00000 -0.00016 0.00188
F10 0.00000 0.00186 0.01153
F11 0.00000 0.00164 0.00255
F12 0.00000 -0.00026 0.00168
Rb1 0.00000 -0.00002 -0.00268
Rb2 0.00000 0.00017 -0.00239
Rb3 0.00000 -0.00025 -0.00102
Rb4 0.00000 -0.00189 0.00697
Xe1 0.00000 -0.00379 0.00372
Xe2 0.00000 0.00679 0.03370
Xe3 0.00000 -0.00005 -0.00321
Xe4 0.00000 0.00076 -0.00379

F2 moved by 0.00000 0.00000 -0.01500; energy -44460.214396
F1 0.00000 -0.00122 -0.00412
F2 0.00000 0.00458 0.04116
F3 0.00000 0.00083 -0.00284
F4 0.00000 -0.00114 -0.00029
F5 0.00000 0.00111 -0.00028
F6 0.00000 -0.00082 -0.00276
F7 0.00000 -0.00193 -0.00160
F8 0.00000 0.00220 0.01508
F9 0.00000 0.00048 -0.00062
F10 0.00000 -0.00347 -0.01074
F11 0.00000 -0.00005 -0.00120
F12 0.00000 -0.00007 -0.00043
Rb1 0.00000 0.00003 0.00092
Rb2 0.00000 -0.00018 0.00184
Rb3 0.00000 0.00027 0.00154
Rb4 0.00000 0.00201 -0.00536
Xe1 0.00000 0.00367 -0.00047
Xe2 0.00000 -0.00561 -0.03279
Xe3 0.00000 0.00005 0.00235
Xe4 0.00000 -0.00073 0.00062

F3 moved by 0.00740 0.01305 0.00000; energy -44460.214423
F1 0.00000 -0.00026 -0.00071
F2 0.00000 0.00047 -0.00088
F3 -0.01340 -0.03535 -0.01039
F4 -0.00061 -0.00352 0.00321
F5 -0.00006 0.00427 0.00010
F6 0.00051 0.01254 -0.00276
F7 0.00000 0.00026 -0.00071
F8 0.00000 -0.00046 -0.00087
F9 -0.00003 -0.00030 0.00050
F10 0.00032 -0.00395 0.00111
F11 -0.00029 0.00435 0.00179
F12 -0.00001 0.00017 0.00056
Rb1 0.00526 0.00849 0.00375
Rb2 0.00708 0.00972 0.00457
Rb3 0.00043 0.00299 -0.00197
Rb4 0.00001 -0.00010 -0.00041
Xe1 0.00000 -0.00001 0.00182
Xe2 0.00000 -0.00001 0.00080
Xe3 0.00080 0.00062 0.00261
Xe4 -0.00001 0.00009 -0.00211

F3 moved by -0.00740 -0.01305 0.00000; energy -44460.214403
F1 0.00000 -0.00008 -0.00054
F2 0.00000 0.00069 -0.00080
F3 0.01332 0.03694 0.00889
F4 0.00061 0.00233 -0.00143
F5 0.00004 -0.00315 0.00157
F6 -0.00050 -0.01413 0.00144
F7 0.00000 0.00007 -0.00054
F8 0.00000 -0.00069 -0.00081
F9 0.00003 0.00064 0.00075
F10 -0.00032 0.00237 0.00018
F11 0.00029 -0.00276 -0.00046
F12 0.00001 -0.00050 0.00069
Rb1 -0.00586 -0.00906 -0.00591
Rb2 -0.00642 -0.00912 -0.00472
Rb3 -0.00040 -0.00315 0.00273
Rb4 -0.00001 0.00012 0.00218
Xe1 0.00000 0.00001 0.00133
Xe2 0.00000 0.00000 0.00003
Xe3 -0.00080 -0.00043 -0.00353
Xe4 0.00001 -0.00010 -0.00104

F3 moved by 0.00000 0.00000 0.01500; energy -44460.214422
F1 0.00000 -0.00028 0.00149
F2 0.00000 0.00152 0.00135
F3 0.00000 -0.01006 -0.03617
F4 0.00000 -0.00391 0.01173
F5 0.00000 -0.00330 0.00271
F6 0.00000 0.00163 -0.01225
F7 0.00000 0.00025 0.00146
F8 0.00000 -0.00173 0.00127
F9 0.00000 0.00048 0.00289
F10 0.00000 -0.00025 0.00543
F11 0.00000 -0.00052 0.00246
F12 0.00000 0.00024 0.00256
Rb1 0.00000 0.00472 0.01177
Rb2 0.00000 0.00345 0.01172
Rb3 0.00000 -0.00201 0.00982
Rb4 0.00000 -0.00088 -0.00261
Xe1 0.00000 0.00008 -0.00255
Xe2 0.00000 0.00042 -0.00493
Xe3 0.00000 0.01125 -0.00252
Xe4 0.00000 -0.00107 -0.00564

F3 moved by 0.00000 0.00000 -0.01500; energy -44460.214441
F1 0.00000 -0.00005 -0.00274
F2 0.00000 -0.00036 -0.00303
F3 0.00000 0.01209 0.03495
F4 0.00000 0.00273 -0.01054
F5 0.00000 0.00456 -0.00104
F6 0.00000 -0.00320 0.01094
F7 0.00000 0.00009 -0.00271
F8 0.00000 0.00057 -0.00296
F9 0.00000 -0.00016 -0.00164
F10 0.00000 -0.00132 -0.00413
F11 0.00000 0.00207 -0.00120
F12 0.00000 -0.00058 -0.00131
Rb1 0.00000 -0.00490 -0.01355
Rb2 0.00000 -0.00330 -0.01225
Rb3 0.00000 0.00162 -0.00874
Rb4 0.00000 0.00087 0.00439
Xe1 0.00000 -0.00009 0.00571
Xe2 0.00000 -0.00041 0.00577
Xe3 0.00000 -0.01133 0.00159
Xe4 0.00000 0.00110 0.00249

Rb1 moved by 0.00339 0.00598 0.01333; energy -44460.214403
F1 0.00000 0.00004 -0.00217
F2 0.00000 -0.00019 -0.00245
F3 0.00271 0.01001 0.01259
F4 0.00069 -0.00209 0.00552
F5 0.00066 -0.00216 0.00695
F6 0.00257 -0.00171 0.00866
F7 0.00000 -0.00008 -0.00219
F8 0.00000 0.00024 -0.00243
F9 0.00001 0.00130 -0.00076
F10 0.00000 -0.00217 -0.00281
F11 0.00000 0.00207 -0.00210
F12 0.00001 -0.00067 -0.00103
Rb1 -0.00717 -0.01638 -0.03421
Rb2 -0.00025 0.00474 -0.00125
Rb3 0.00053 -0.00170 0.00795
Rb4 0.00000 0.00014 0.00286
Xe1 0.00000 0.00008 0.00434
Xe2 0.00000 -0.00010 0.00443
Xe3 0.00032 0.00977 -0.00647
Xe4 -0.00009 -0.00112 0.00461

Rb1 moved by -0.00339 -0.00598 -0.01333; energy -44460.214426
F1 0.00000 -0.00036 0.00092
F2 0.00000 0.00134 0.00077
F3 -0.00239 -0.00790 -0.01374
F4 -0.00075 0.00098 -0.00388
F5 -0.00079 0.00316 -0.00557
F6 -0.00252 0.00010 -0.01001
F7 0.00000 0.00041 0.00095
F8 0.00000 -0.00139 0.00075
F9 -0.00001 -0.00099 0.00201
F10 0.00000 0.00057 0.00411
F11 0.00000 -0.00048 0.00342
F12 -0.00001 0.00035 0.00228
Rb1 0.00698 0.01604 0.03270
Rb2 0.00025 -0.00463 0.00069
Rb3 -0.00050 0.00165 -0.00734
Rb4 0.00000 -0.00014 -0.00112
Xe1 0.00000 -0.00008 -0.00118
Xe2 0.00000 0.00010 -0.00359
Xe3 -0.00033 -0.00990 0.00570
Xe4 0.00009 0.00115 -0.00787

Rb2 moved by 0.00339 0.00598 0.01333; energy -44460.214341
F1 0.00000 0.00000 -0.00242
F2 0.00000 0.00009 -0.00265
F3 0.00294 0.00959 0.01127
F4 -0.00002 -0.00096 -0.00041
F5 -0.00002 0.00201 -0.00020
F6 0.00308 -0.00120 0.00867
F7 0.00000 0.00006 -0.00244
F8 0.00000 -0.00050 -0.00280
F9 0.00000 0.00002 -0.00126
F10 0.00018 -0.00186 0.00827
F11 0.00018 0.00490 0.01003
F12 0.00000 -0.00013 -0.00120
Rb1 -0.00025 0.00464 -0.00184
Rb2 -0.00725 -0.01922 -0.04293
Rb3 0.00042 0.00556 -0.00567
Rb4 0.00053 -0.00170 0.00859
Xe1 0.00000 -0.00008 0.00525
Xe2 0.00000 0.00081 0.00423
Xe3 0.00021 -0.00219 0.00579
Xe4 0.00000 0.00017 0.00172

Rb2 moved by -0.00339 -0.00598 -0.01333; energy -44460.214352
F1 0.00000 -0.00033 0.00117
F2 0.00000 0.00108 0.00097
F3 -0.00325 -0.00853 -0.01272
F4 0.00002 -0.00022 0.00208
F5 0.00002 -0.00086 0.00187
F6 -0.00310 -0.00036 -0.00994
F7 0.00000 0.00028 0.00118
F8 0.00000 -0.00068 0.00111
F9 0.00000 0.00032 0.00250
F10 -0.00020 0.00013 -0.00678
F11 -0.00021 -0.00273 -0.00792
F12 0.00000 -0.00020 0.00244
Rb1 0.00026 -0.00473 0.00009
Rb2 0.00759 0.01932 0.04152
Rb3 -0.00041 -0.00548 0.00615
Rb4 -0.00050 0.00164 -0.00670
Xe1 0.00000 0.00008 -0.00208
Xe2 0.00000 -0.00079 -0.00340
Xe3 -0.00023 0.00223 -0.00667
Xe4 0.00000 -0.00017 -0.00486

Xe1 moved by 0.00339 0.00598 0.01333; energy -44460.213633
F1 0.00700 0.07760 0.03325
F2 0.00016 -0.00398 -0.00058
F3 0.00000 0.00103 -0.00429
F4 0.00000 -0.00031 -0.00083
F5 0.00000 0.00139 -0.00142
F6 0.00000 -0.00105 -0.00436
F7 0.00678 0.07949 0.03103
F8 0.00017 -0.00525 0.00248
F9 0.00025 -0.00559 0.00424
F10 0.00000 -0.00129 -0.00339
F11 0.00000 0.00138 -0.00253
F12 0.00027 -0.00357 0.00231
Rb1 0.00000 0.00010 0.00189
Rb2 0.00000 -0.00008 0.00340
Rb3 0.00000 0.00017 0.00356
Rb4 -0.00009 -0.00117 0.00705
Xe1 -0.01554 -0.17452 -0.07900
Xe2 0.00046 0.01785 0.00261
Xe3 -0.00003 -0.00186 0.00619
Xe4 0.00059 0.01962 -0.00161

Xe1 moved by -0.00339 -0.00598 -0.01333; energy -44460.213590
F1 -0.00679 -0.08017 -0.03365
F2 -0.00021 0.00495 -0.00134
F3 0.00000 0.00054 0.00299
F4 0.00000 -0.00085 0.00251
F5 0.00000 -0.00023 0.00309
F6 0.00000 -0.00053 0.00305
F7 -0.00700 -0.07715 -0.03318
F8 -0.00019 0.00411 -0.00420
F9 -0.00023 0.00590 -0.00296
F10 0.00000 -0.00028 0.00470
F11 0.00000 0.00019 0.00383
F12 -0.00021 0.00344 -0.00079
Rb1 0.00000 -0.00010 -0.00364
Rb2 0.00000 0.00008 -0.00393
Rb3 0.00000 -0.00017 -0.00302
Rb4 0.00009 0.00118 -0.00543
Xe1 0.01553 0.17472 0.08227
Xe2 -0.00048 -0.01799 -0.00172
Xe3 0.00003 0.00185 -0.00696
Xe4 -0.00056 -0.01948 -0.00162

Xe2 moved by 0.00339 0.00598 0.01333; energy -44460.213785
F1 0.00021 -0.00477 -0.00152
F2 0.00676 0.07606 0.03094
F3 0.00000 0.00118 -0.00523
F4 0.00000 -0.00193 -0.00164
F5 0.00000 0.00181 -0.00160
F6 0.00000 -0.00119 -0.00556
F7 0.00019 -0.00479 0.00154
F8 0.00697 0.07195 0.02673
F9 0.00000 0.00023 -0.00199
F10 0.00036 0.00255 0.00331
F11 0.00036 -0.00221 -0.00578
F12 0.00000 0.00079 -0.00153
Rb1 0.00000 -0.00010 0.00312
Rb2 0.00000 0.00079 0.00354
Rb3 0.00021 -0.00221 0.00647
Rb4 0.00032 0.00980 -0.00511
Xe1 0.00048 0.01805 0.00370
Xe2 -0.01585 -0.16435 -0.05982
Xe3 0.00000 0.00020 0.00539
Xe4 -0.00003 -0.00189 0.00501

Xe2 moved by -0.00339 -0.00598 -0.01333; energy -44460.213780
F1 -0.00017 0.00453 0.00048
F2 -0.00694 -0.07195 -0.03308
F3 0.00000 0.00040 0.00395
F4 0.00000 0.00077 0.00334
F5 0.00000 -0.00066 0.00330
F6 0.00000 -0.00039 0.00428
F7 -0.00018 0.00507 -0.00272
F8 -0.00673 -0.07445 -0.02738
F9 0.00000 0.00011 0.00325
F10 -0.00037 -0.00420 -0.00204
F11 -0.00037 0.00357 0.00688
F12 0.00000 -0.00110 0.00280
Rb1 0.00000 0.00010 -0.00490
Rb2 0.00000 -0.00080 -0.00409
Rb3 -0.00022 0.00222 -0.00599
Rb4 -0.00033 -0.00986 0.00706
Xe1 -0.00046 -0.01783 -0.00064
Xe2 0.01578 0.16286 0.05993
Xe3 0.00000 -0.00018 -0.00627
Xe4 0.00003 0.00184 -0.00814
```

The force constants are Φ(iα, jβ) = −ΔF(jβ)/Δu(iα), with the forces at rest taken off. In the first cell the force on F1 changes by -0.18533 eV/Å along its shift, so its spring that way is 0.18533/0.015 = 12.355 eV/Å² from this one sense. The two senses are averaged, and symmetry supplies the other atoms.

An exact Φ is symmetric, and each row sums to zero over the atoms, since moving the whole crystal costs nothing. The raw one is asymmetric by 0.0008 eV/Å² in root mean square and 0.011 at most, and its sums miss zero by up to 0.0093. Both faults were taken out. That repair, weighted by the masses and applied to a mode's eigenvector, measures the mode's noise, which is taken as no less than the root-mean-square asymmetry divided by the mode's mean mass, weighted by the squared displacements. For the lowest mode its size is 2.66e-05 eV/Å²/amu, which is worth 521.47 × √2.66e-05 = 2.7 cm⁻¹. A mode whose frequency is under its own noise can't be told from zero.

Each site's own block of Φ gives the springs that hold it when all other atoms stand still, and the frequencies at which it would rattle alone:

| Site | Atoms | Principal springs (eV/Å²) | Lone frequencies (cm⁻¹) |
| --- | --- | --- | --- |
| F1 | 4 | 1.72 2.13 15.34 | 157 175 469 |
| F2 | 4 | 1.48 2.78 14.10 | 146 200 449 |
| F3 | 4 | 1.81 1.81 3.34 | 161 161 219 |
| Rb1 | 2 | 2.08 2.51 2.71 | 81 89 93 |
| Rb2 | 2 | 2.19 3.17 3.22 | 83 100 101 |
| Xe1 | 2 | 4.58 6.05 29.18 | 97 112 246 |
| Xe2 | 2 | 4.49 4.66 27.34 | 96 98 238 |

## The modes

Dividing Φ by the square roots of the two masses gives the dynamical matrix, whose eigenvalues are the squared frequencies. Three are the crystal's rigid translations, which leaves 57 optical modes. The matrix was first split by the point group's representations, so that each mode has a label however close two frequencies lie. By symmetry the optical modes are 10Ag + 3B1g + 7B2g + 10B3g, allowed in Raman spectra alone; 9B1u + 9B2u + 6B3u, allowed in infrared spectra alone; 3Au, allowed in neither.

For the highest mode the eigenvalue is 0.9759 eV/Å²/amu, and 521.47 × √0.9759 = 515.1 cm⁻¹. These are transverse frequencies, without the field of a long polar wave. The number of atoms that take part is the inverse of the sum of the squares of their shares of the kinetic energy.

| Mode | cm⁻¹ | THz | Symmetry | Allowed in | Atoms taking part | Kinetic energy and motion |
| --- | --- | --- | --- | --- | --- | --- |
| 1 | 29.1 | 0.87 | B3u | infrared | 8.9 | Rb 46%, Xe 34%, F 20% |
| 2 | 31.4 | 0.94 | B2u | infrared | 9.1 | Rb 46%, Xe 31%, F 23% |
| 3 | 34.6 | 1.04 | B2g | Raman | 6.9 | Xe 57%, Rb 24%, F 19%; shifts XeF₂ groups |
| 4 | 35.5 | 1.06 | B3g | Raman | 6.8 | Xe 52%, Rb 29%, F 19%; shifts XeF₂ groups |
| 5 | 50.8 | 1.52 | Ag | Raman | 4.8 | Xe 72%, F 16%; shifts XeF₂ groups |
| 6 | 51.9 | 1.55 | B1u | infrared | 7.6 | Xe 42%, Rb 40%, F 18% |
| 7 | 53.5 | 1.60 | B2g | Raman | 9.8 | Rb 56%, Xe 25%, F 19% |
| 8 | 57.7 | 1.73 | B3u | infrared | 5.8 | Xe 77%, F 15%; shifts XeF₂ groups |
| 9 | 64.7 | 1.94 | B2u | infrared | 8.5 | Xe 64%, F 25%; shifts XeF₂ groups |
| 10 | 67.2 | 2.01 | B3g | Raman | 8.9 | Rb 57%, Xe 26%, F 16% |
| 11 | 67.6 | 2.03 | Ag | Raman | 5.7 | Rb 70%, Xe 27% |
| 12 | 68.4 | 2.05 | B2g | Raman | 4.4 | Xe 82%; shifts XeF₂ groups |
| 13 | 68.5 | 2.05 | B1u | infrared | 4.3 | Xe 79%; shifts XeF₂ groups |
| 14 | 71.8 | 2.15 | Au | silent | 7.2 | F 100%; turns XeF₂ groups |
| 15 | 76.8 | 2.30 | B1g | Raman | 5.1 | F 100%; turns XeF₂ groups |
| 16 | 79.6 | 2.39 | B2g | Raman | 4.4 | Rb 95% |
| 17 | 79.8 | 2.39 | Ag | Raman | 4.0 | Xe 73%, Rb 16%; shifts XeF₂ groups |
| 18 | 83.3 | 2.50 | B3u | infrared | 4.0 | Rb 96% |
| 19 | 90.9 | 2.73 | B3g | Raman | 5.4 | Xe 71%, F 25%; shifts XeF₂ groups |
| 20 | 93.9 | 2.81 | Ag | Raman | 3.2 | Rb 93% |
| 21 | 96.0 | 2.88 | B2u | infrared | 12.5 | F 65%, Rb 32% |
| 22 | 98.3 | 2.95 | Au | silent | 7.2 | F 100%; turns XeF₂ groups |
| 23 | 99.9 | 2.99 | B1u | infrared | 4.4 | Rb 95% |
| 24 | 102.7 | 3.08 | B2u | infrared | 9.6 | Rb 59%, F 36% |
| 25 | 109.5 | 3.28 | B1g | Raman | 5.1 | F 100%; turns XeF₂ groups |
| 26 | 113.4 | 3.40 | B2u | infrared | 10.2 | F 94%; turns XeF₂ groups |
| 27 | 116.0 | 3.48 | B3g | Raman | 12.9 | F 95%; turns XeF₂ groups |
| 28 | 122.3 | 3.67 | B3g | Raman | 4.5 | Rb 85% |
| 29 | 129.0 | 3.87 | B3g | Raman | 11.1 | F 90% |
| 30 | 152.8 | 4.58 | B3g | Raman | 9.6 | F 94% |
| 31 | 155.1 | 4.65 | B2u | infrared | 9.7 | F 90% |
| 32 | 160.3 | 4.81 | Au | silent | 4.0 | F 100% |
| 33 | 164.3 | 4.93 | B1u | infrared | 12.2 | F 77%, Rb 17% |
| 34 | 167.5 | 5.02 | B1g | Raman | 4.0 | F 100% |
| 35 | 173.0 | 5.19 | B2g | Raman | 6.0 | F 81%, Rb 18% |
| 36 | 173.8 | 5.21 | B3u | infrared | 6.0 | F 81%, Rb 19% |
| 37 | 186.0 | 5.58 | Ag | Raman | 4.3 | F 97% |
| 38 | 199.1 | 5.97 | B2u | infrared | 7.4 | F 93% |
| 39 | 199.8 | 5.99 | B3u | infrared | 11.7 | F 78%, Xe 22% |
| 40 | 201.9 | 6.05 | B3g | Raman | 7.2 | F 94% |
| 41 | 205.0 | 6.15 | B2g | Raman | 7.7 | F 81%, Xe 19%; turns XeF₂ groups |
| 42 | 215.6 | 6.46 | B3u | infrared | 10.5 | F 85% |
| 43 | 225.9 | 6.77 | B2g | Raman | 6.6 | F 88%; bends XeF₂ groups |
| 44 | 236.9 | 7.10 | B1u | infrared | 10.5 | F 87%; bends XeF₂ groups |
| 45 | 241.3 | 7.23 | Ag | Raman | 5.6 | F 86%; bends XeF₂ groups |
| 46 | 245.9 | 7.37 | Ag | Raman | 10.9 | F 88%; bends XeF₂ groups |
| 47 | 247.9 | 7.43 | B1u | infrared | 14.2 | F 89%; bends XeF₂ groups |
| 48 | 266.5 | 7.99 | Ag | Raman | 8.3 | F 97% |
| 49 | 272.4 | 8.17 | B1u | infrared | 8.2 | F 95% |
| 50 | 462.8 | 13.87 | B2u | infrared | 11.4 | F 77%, Xe 23%; stretches Xe–F out of phase |
| 51 | 469.2 | 14.07 | B3g | Raman | 7.8 | F 77%, Xe 23%; stretches Xe–F out of phase |
| 52 | 478.7 | 14.35 | B1u | infrared | 4.4 | F 100%; stretches Xe–F symmetrically |
| 53 | 479.8 | 14.38 | Ag | Raman | 4.5 | F 100%; stretches Xe–F symmetrically |
| 54 | 491.3 | 14.73 | B2u | infrared | 11.5 | F 76%, Xe 24%; stretches Xe–F out of phase |
| 55 | 497.1 | 14.90 | Ag | Raman | 4.5 | F 100%; stretches Xe–F symmetrically |
| 56 | 507.4 | 15.21 | B1u | infrared | 4.4 | F 100%; stretches Xe–F symmetrically |
| 57 | 515.1 | 15.44 | B3g | Raman | 7.8 | F 76%, Xe 24%; stretches Xe–F out of phase |

The eigenvectors of the lowest and highest modes follow, weighted by mass and of unit length, with one partner of any degenerate set:

| Atom | 29 cm⁻¹ (B3u) | 31 cm⁻¹ (B2u) | 35 cm⁻¹ (B2g) | 507 cm⁻¹ (B1u) | 515 cm⁻¹ (B3g) |
| --- | --- | --- | --- | --- | --- |
| F1 | -0.141 0.000 0.000 | 0.000 0.140 0.013 | -0.070 0.000 0.000 | 0.000 -0.489 0.004 | 0.000 0.402 -0.001 |
| F2 | -0.053 0.000 0.000 | 0.000 0.056 0.004 | -0.175 0.000 0.000 | 0.000 -0.102 -0.003 | 0.000 -0.167 -0.014 |
| F3 | 0.165 0.000 0.000 | 0.000 -0.177 0.058 | 0.110 0.000 0.000 | 0.000 -0.007 0.000 | 0.000 -0.001 0.008 |
| F4 | -0.053 0.000 0.000 | 0.000 0.056 0.004 | 0.175 0.000 0.000 | 0.000 -0.102 -0.003 | 0.000 0.167 0.014 |
| F5 | -0.053 0.000 0.000 | 0.000 0.056 -0.004 | 0.175 0.000 0.000 | 0.000 0.102 -0.003 | 0.000 0.167 -0.014 |
| F6 | 0.165 0.000 0.000 | 0.000 -0.177 -0.058 | 0.110 0.000 0.000 | 0.000 0.007 0.000 | 0.000 -0.001 -0.008 |
| F7 | -0.141 0.000 0.000 | 0.000 0.140 -0.013 | -0.070 0.000 0.000 | 0.000 0.489 0.004 | 0.000 0.402 0.001 |
| F8 | -0.053 0.000 0.000 | 0.000 0.056 -0.004 | -0.175 0.000 0.000 | 0.000 0.102 -0.003 | 0.000 -0.167 0.014 |
| F9 | -0.141 0.000 0.000 | 0.000 0.140 0.013 | 0.070 0.000 0.000 | 0.000 -0.489 0.004 | 0.000 -0.402 0.001 |
| F10 | 0.165 0.000 0.000 | 0.000 -0.177 0.058 | -0.110 0.000 0.000 | 0.000 -0.007 0.000 | 0.000 0.001 -0.008 |
| F11 | 0.165 0.000 0.000 | 0.000 -0.177 -0.058 | -0.110 0.000 0.000 | 0.000 0.007 0.000 | 0.000 0.001 0.008 |
| F12 | -0.141 0.000 0.000 | 0.000 0.140 -0.013 | 0.070 0.000 0.000 | 0.000 0.489 0.004 | 0.000 -0.402 -0.001 |
| Rb1 | 0.279 0.000 0.000 | 0.000 -0.236 0.000 | 0.293 0.000 0.000 | 0.000 0.000 0.002 | 0.000 0.007 0.000 |
| Rb2 | 0.387 0.000 0.000 | 0.000 -0.416 0.000 | 0.183 0.000 0.000 | 0.000 0.000 0.000 | 0.000 -0.002 0.000 |
| Rb3 | 0.387 0.000 0.000 | 0.000 -0.416 0.000 | -0.183 0.000 0.000 | 0.000 0.000 0.000 | 0.000 0.002 0.000 |
| Rb4 | 0.279 0.000 0.000 | 0.000 -0.236 0.000 | -0.293 0.000 0.000 | 0.000 0.000 0.002 | 0.000 -0.007 0.000 |
| Xe1 | -0.398 0.000 0.000 | 0.000 0.367 0.000 | -0.199 0.000 0.000 | 0.000 0.000 -0.002 | 0.000 -0.320 0.000 |
| Xe2 | -0.117 0.000 0.000 | 0.000 0.145 0.000 | -0.496 0.000 0.000 | 0.000 0.000 0.000 | 0.000 0.137 0.000 |
| Xe3 | -0.117 0.000 0.000 | 0.000 0.145 0.000 | 0.496 0.000 0.000 | 0.000 0.000 0.000 | 0.000 -0.137 0.000 |
| Xe4 | -0.398 0.000 0.000 | 0.000 0.367 0.000 | 0.199 0.000 0.000 | 0.000 0.000 -0.002 | 0.000 0.320 0.000 |

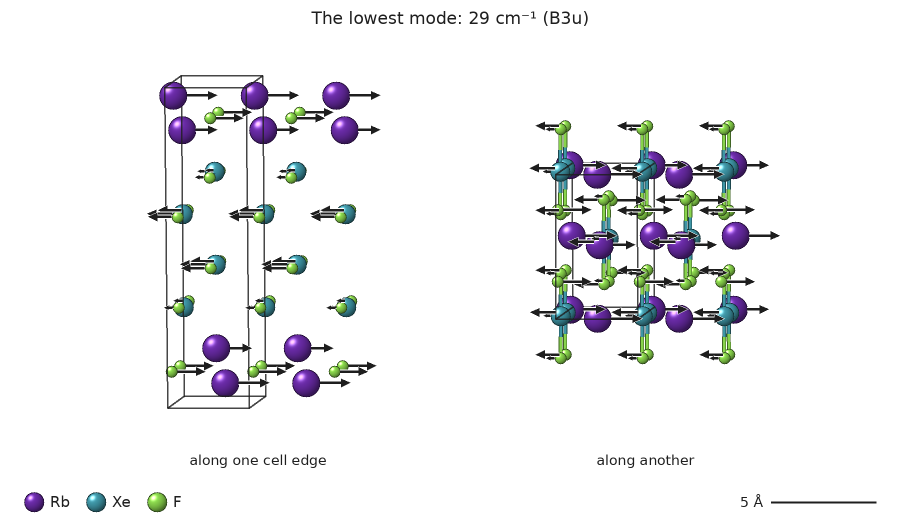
The lowest mode of polymorph S2 of RbXeF3, at 29 cm⁻¹ (B3u). Its kinetic energy and motion: Rb 46%, Xe 34%, F 20%. The arrows give the atoms' displacements, much enlarged and seen along two edges of the cell. Those under 15% of the largest are left out.

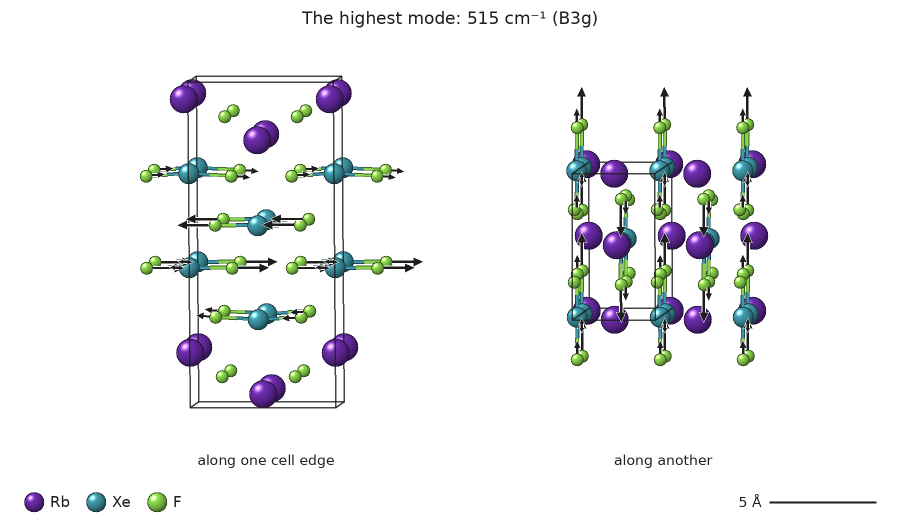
The highest mode of polymorph S2 of RbXeF3, at 515 cm⁻¹ (B3g). Its kinetic energy and motion: F 76%, Xe 24%; stretches Xe–F out of phase. The arrows give the atoms' displacements, much enlarged and seen along two edges of the cell. Those under 15% of the largest are left out.

## Convergence and error bars

To test the settings, a mode was frozen in, by 0.03 Å for the atom that moves most, in both senses. The table has its normal coordinate Q in Å √amu, and the returned forces projected on it, in eV/(Å √amu). The frequency is 521.47 times the root of (F₋ − F₊)/2Q.

| Mode | k-mesh | Cutoff (eV) | Q | F₊ | F₋ | cm⁻¹ |
| --- | --- | --- | --- | --- | --- | --- |
| 164 cm⁻¹ (B1u) | 8×4×2 | 500 | 0.37553 | -0.037354 | 0.037354 | 164.47 |
| 164 cm⁻¹ (B1u) | 11×7×3 | 500 | 0.37553 | -0.037354 | 0.037354 | 164.47 |
| 164 cm⁻¹ (B1u) | 8×4×2 | 650 | 0.37553 | -0.037404 | 0.037404 | 164.58 |
| 515 cm⁻¹ (B3g) | 8×4×2 | 500 | 0.32556 | -0.319113 | 0.319113 | 516.28 |
| 515 cm⁻¹ (B3g) | 11×7×3 | 500 | 0.32556 | -0.319111 | 0.319111 | 516.28 |
| 515 cm⁻¹ (B3g) | 8×4×2 | 650 | 0.32556 | -0.318582 | 0.318581 | 515.85 |

So the mode at 164 cm⁻¹ (B1u) moves by 0.00 for the finer mesh, 0.11 for the higher cutoff, 0.12 for freezing the mode in place of single atoms and 0.03 for the noise in the force constants, which add in quadrature to ±0.2 cm⁻¹.

So the mode at 515 cm⁻¹ (B3g) moves by 0.00 for the finer mesh, 0.43 for the higher cutoff, 1.14 for freezing the mode in place of single atoms and 0.04 for the noise in the force constants, which add in quadrature to ±1.3 cm⁻¹.

The error bars are numerical, and rounded up. They leave out the functional's own error, which is usually the larger, and all effects of temperature.

## Against the learned potential

The search for structures calculated the same modes in its learned interatomic potential, which is neither PET-MAD nor PET-OMat, and returned the frequencies in the last column.

| Place | DFT (cm⁻¹) | Potential (cm⁻¹) |
| --- | --- | --- |
| 1 | 29 | 25 |
| 2 | 31 | 26 |
| 3 | 35 | 33 |
| 4 | 35 | 33 |
| 5 | 51 | 49 |
| 6 | 52 | 49 |
| 7 | 53 | 51 |
| 8 | 58 | 53 |
| 9 | 65 | 59 |
| 10 | 67 | 63 |
| 11 | 68 | 64 |
| 12 | 68 | 64 |
| 13 | 69 | 67 |
| 14 | 72 | 68 |
| 15 | 77 | 68 |
| 16 | 80 | 77 |
| 17 | 80 | 78 |
| 18 | 83 | 82 |
| 19 | 91 | 83 |
| 20 | 94 | 90 |
| 21 | 96 | 92 |
| 22 | 98 | 94 |
| 23 | 100 | 100 |
| 24 | 103 | 102 |
| 25 | 110 | 104 |
| 26 | 113 | 107 |
| 27 | 116 | 109 |
| 28 | 122 | 123 |
| 29 | 129 | 126 |
| 30 | 153 | 150 |
| 31 | 155 | 151 |
| 32 | 160 | 159 |
| 33 | 164 | 166 |
| 34 | 167 | 170 |
| 35 | 173 | 173 |
| 36 | 174 | 173 |
| 37 | 186 | 185 |
| 38 | 199 | 193 |
| 39 | 200 | 196 |
| 40 | 202 | 209 |
| 41 | 205 | 214 |
| 42 | 216 | 223 |
| 43 | 226 | 231 |
| 44 | 237 | 241 |
| 45 | 241 | 248 |
| 46 | 246 | 255 |
| 47 | 248 | 255 |
| 48 | 266 | 270 |
| 49 | 272 | 277 |
| 50 | 463 | 475 |
| 51 | 469 | 487 |
| 52 | 479 | 505 |
| 53 | 480 | 509 |
| 54 | 491 | 512 |
| 55 | 497 | 519 |
| 56 | 507 | 522 |
| 57 | 515 | 525 |

Paired in order of frequency, the learned potential's 57 optical modes differ from DFT's by 9 cm⁻¹ in root mean square, and by 30 at most. Above 100 cm⁻¹ the potential is 1.4% higher at the median. Its lowest is 25 cm⁻¹ and its highest 525. Each method is on its own relaxed cell.

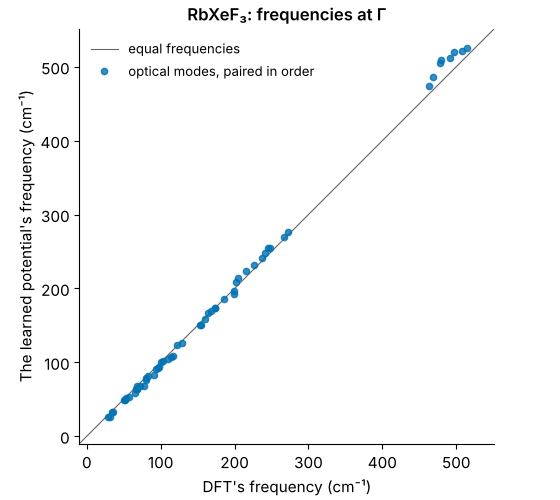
The optical frequencies at Γ of polymorph S2 of RbXeF3, in the learned potential against DFT, paired in order of frequency and not by symmetry. An imaginary frequency is drawn as negative.

```
Our DFT code, r²SCAN+rVV10, a relaxation of the cell and the atoms: 20 atoms (Pmmn at rest), 8×4×2 k-points, 500 eV, 148 s on 16 CPU threads (Intel(R) Xeon(R) Processor @ 2.30GHz)
Our DFT code, r²SCAN+rVV10, the forces and stress at rest: 20 atoms (Pmmn at rest), 8×4×2 k-points, 500 eV, 36 s on 16 CPU threads (Intel(R) Xeon(R) Processor @ 2.30GHz)
Our DFT code, r²SCAN+rVV10, the forces of a displaced cell: 20 atoms (Pmmn at rest), 8×4×2 k-points, 500 eV, 55 s (median of 2 runs) on 16 CPU threads (Intel(R) Xeon(R) Processor)
Our DFT code, r²SCAN+rVV10, the forces of a displaced cell: 20 atoms (Pmmn at rest), 8×4×2 k-points, 500 eV, 71 s (median of 18 runs) on 16 CPU threads (Intel(R) Xeon(R) Processor @ 2.30GHz)
Our DFT code, r²SCAN+rVV10, the forces of a frozen mode: 20 atoms (Pmmn at rest), 8×4×2 k-points, 500 eV, 55 s (median of 4 runs) on 16 CPU threads (Intel(R) Xeon(R) Processor @ 2.30GHz)
Our DFT code, r²SCAN+rVV10, the forces of a frozen mode: 20 atoms (Pmmn at rest), 11×7×3 k-points, 500 eV, 50 s (median of 4 runs) on 16 CPU threads (Intel(R) Xeon(R) Processor @ 2.30GHz)
Our DFT code, r²SCAN+rVV10, the forces of a frozen mode: 20 atoms (Pmmn at rest), 8×4×2 k-points, 650 eV, 68 s (median of 4 runs) on 16 CPU threads (Intel(R) Xeon(R) Processor @ 2.30GHz)
```

## Limits

Only Γ was calculated, so these modes say nothing of distortions that enlarge the cell. They are harmonic, at 0 K.
